# Piezoelectricity, polarisation and second harmonics: Rb3Cu2SeBr3, polymorph S1

The nominal charges in Rb3Cu2SeBr3 are Rb +1, Cu +1, Se -2 and Br -1.

## Strained cells

The point group 2 has no inversion centre, so a strain can polarise the crystal. The relaxed cell was strained in each of the six ways, in both senses, with the atoms held at their fractional places. Each cell gave its polarisation as a Berry phase, its stress and its forces, in r²SCAN+rVV10 in our DFT code, on a mesh of 7×5×1 k-points. Shears are engineering strains, and a positive stress is a tension. The phases are along the cell's three vectors, in cycles, and only their changes mean anything. For each cell our DFT code printed the axis, the mesh, and the electronic, ionic and total phases, and returned the stress in GPa, as xx, yy, zz, yz, xz and xy, and the forces in eV/Å:

```
strain xx +1%
b1 7×5×1 -0.87782876 174.87782876 174.00000000
b2 7×5×1 -0.52623814 233.52149748 232.99525934
b3 7×5×1 -0.38065073 282.38065073 282.00000000
stress 0.3659 0.1408 0.2570 0.0000 -0.0020 0.0000
Cu1 -0.00220 0.00150 0.03895
Cu2 -0.00390 -0.00333 0.02960
Cu3 0.01122 -0.03182 -0.00970
Cu4 0.00220 0.00151 -0.03895
Cu5 0.00390 -0.00333 -0.02960
Cu6 -0.02929 0.02438 -0.00433
Cu7 -0.01122 -0.03182 0.00970
Cu8 0.02929 0.02438 0.00433
Se1 -0.03059 0.08479 0.08139
Se2 0.03059 0.08479 -0.08139
Se3 0.04093 -0.07509 0.08205
Se4 -0.04093 -0.07509 -0.08205
Br1 -0.00170 0.00000 -0.00055
Br2 -0.00063 0.00000 -0.00010
Br3 -0.00400 0.00183 -0.01471
Br4 0.00170 0.00000 0.00055
Br5 -0.00047 0.00000 -0.00007
Br6 0.00400 0.00183 0.01471
Br7 0.00102 0.00000 0.00015
Br8 0.00047 0.00000 0.00007
Br9 -0.00292 -0.00002 -0.00091
Br10 -0.00102 0.00000 -0.00015
Br11 0.00063 0.00000 0.00010
Br12 0.00292 -0.00002 0.00091
Rb1 -0.00074 0.00001 -0.00010
Rb2 -0.00114 0.00001 -0.00014
Rb3 0.00324 0.00016 0.00486
Rb4 -0.00055 0.00001 -0.00008
Rb5 -0.00324 0.00016 -0.00486
Rb6 0.00192 -0.00239 0.00884
Rb7 0.00114 0.00001 0.00014
Rb8 0.00074 0.00001 0.00010
Rb9 -0.00202 0.00000 -0.00015
Rb10 0.00055 0.00001 0.00008
Rb11 -0.00192 -0.00239 -0.00884
Rb12 0.00202 0.00000 0.00015

strain xx -1%
b1 7×5×1 -0.87782876 174.87782876 174.00000000
b2 7×5×1 -0.52915336 233.52149748 232.99234412
b3 7×5×1 -0.38065073 282.38065073 282.00000000
stress -0.3798 -0.1405 -0.2711 0.0000 0.0019 0.0000
Cu1 0.00283 -0.00148 -0.03711
Cu2 0.00439 0.00356 -0.02967
Cu3 -0.01072 0.03232 0.00935
Cu4 -0.00283 -0.00148 0.03711
Cu5 -0.00439 0.00356 0.02967
Cu6 0.03055 -0.02698 0.00465
Cu7 0.01072 0.03232 -0.00935
Cu8 -0.03055 -0.02698 -0.00465
Se1 0.03078 -0.08154 -0.08134
Se2 -0.03078 -0.08154 0.08133
Se3 -0.04149 0.07322 -0.08252
Se4 0.04148 0.07322 0.08252
Br1 0.00166 0.00002 0.00052
Br2 0.00064 0.00001 0.00008
Br3 0.00383 -0.00164 0.01610
Br4 -0.00166 0.00002 -0.00052
Br5 0.00048 0.00001 0.00006
Br6 -0.00383 -0.00164 -0.01610
Br7 -0.00103 0.00001 -0.00013
Br8 -0.00048 0.00001 -0.00006
Br9 0.00286 0.00012 0.00082
Br10 0.00103 0.00001 0.00013
Br11 -0.00064 0.00001 -0.00008
Br12 -0.00286 0.00012 -0.00082
Rb1 0.00073 0.00001 0.00007
Rb2 0.00115 0.00001 0.00011
Rb3 -0.00326 -0.00025 -0.00492
Rb4 0.00054 0.00001 0.00007
Rb5 0.00326 -0.00025 0.00492
Rb6 -0.00194 0.00265 -0.01109
Rb7 -0.00115 0.00001 -0.00011
Rb8 -0.00073 0.00001 -0.00007
Rb9 0.00201 0.00000 0.00010
Rb10 -0.00054 0.00001 -0.00007
Rb11 0.00194 0.00265 0.01109
Rb12 -0.00201 0.00000 -0.00010

strain yy +1%
b1 7×5×1 -0.87782876 174.87782876 174.00000000
b2 7×5×1 -0.52909818 233.52149746 232.99239928
b3 7×5×1 -0.38065073 282.38065073 282.00000000
stress 0.1409 0.5619 0.1336 0.0000 -0.0018 0.0000
Cu1 0.00311 0.00722 0.04212
Cu2 0.00544 -0.00653 0.02009
Cu3 0.01762 0.00320 -0.00909
Cu4 -0.00311 0.00722 -0.04212
Cu5 -0.00544 -0.00653 -0.02009
Cu6 -0.01675 -0.02101 -0.00608
Cu7 -0.01762 0.00320 0.00909
Cu8 0.01675 -0.02101 0.00608
Se1 -0.00416 0.15469 0.03092
Se2 0.00415 0.15469 -0.03092
Se3 0.00733 -0.14112 0.05117
Se4 -0.00732 -0.14112 -0.05117
Br1 -0.00168 0.00000 -0.00066
Br2 -0.00061 0.00000 -0.00036
Br3 0.00288 0.00833 0.01918
Br4 0.00168 0.00000 0.00066
Br5 -0.00045 0.00000 -0.00030
Br6 -0.00288 0.00833 -0.01918
Br7 0.00094 0.00000 0.00042
Br8 0.00045 0.00000 0.00030
Br9 -0.00257 0.00016 0.00008
Br10 -0.00094 0.00000 -0.00042
Br11 0.00061 0.00000 0.00036
Br12 0.00257 0.00016 -0.00008
Rb1 -0.00047 0.00001 -0.00029
Rb2 -0.00072 0.00001 -0.00041
Rb3 0.00204 0.00007 0.00226
Rb4 -0.00035 0.00001 -0.00023
Rb5 -0.00204 0.00007 -0.00226
Rb6 0.00525 -0.00499 -0.00319
Rb7 0.00072 0.00001 0.00041
Rb8 0.00047 0.00001 0.00029
Rb9 -0.00125 0.00000 -0.00065
Rb10 0.00035 0.00001 0.00023
Rb11 -0.00525 -0.00499 0.00319
Rb12 0.00125 0.00000 0.00065

strain yy -1%
b1 7×5×1 -0.87782876 174.87782876 174.00000000
b2 7×5×1 -0.52621208 233.52149748 232.99528540
b3 7×5×1 -0.38065073 282.38065073 282.00000000
stress -0.1405 -0.6214 -0.1342 0.0000 0.0017 0.0000
Cu1 -0.00261 -0.00828 -0.03969
Cu2 -0.00626 0.00714 -0.01937
Cu3 -0.01906 -0.00868 0.00729
Cu4 0.00261 -0.00828 0.03969
Cu5 0.00626 0.00714 0.01937
Cu6 0.01796 0.02541 0.00481
Cu7 0.01906 -0.00868 -0.00729
Cu8 -0.01796 0.02541 -0.00481
Se1 0.00132 -0.15960 -0.02906
Se2 -0.00132 -0.15960 0.02905
Se3 -0.00607 0.14728 -0.05169
Se4 0.00606 0.14728 0.05169
Br1 0.00202 0.00002 0.00079
Br2 0.00076 0.00000 0.00042
Br3 -0.00388 -0.00875 -0.02009
Br4 -0.00202 0.00002 -0.00079
Br5 0.00056 0.00000 0.00035
Br6 0.00388 -0.00875 0.02009
Br7 -0.00117 0.00001 -0.00050
Br8 -0.00056 0.00000 -0.00035
Br9 0.00312 -0.00007 0.00000
Br10 0.00117 0.00001 0.00050
Br11 -0.00076 0.00000 -0.00042
Br12 -0.00312 -0.00007 0.00000
Rb1 0.00057 0.00001 0.00031
Rb2 0.00090 0.00001 0.00046
Rb3 -0.00257 -0.00015 -0.00233
Rb4 0.00042 0.00001 0.00026
Rb5 0.00257 -0.00015 0.00233
Rb6 -0.00619 0.00568 0.00151
Rb7 -0.00090 0.00001 -0.00046
Rb8 -0.00057 0.00001 -0.00031
Rb9 0.00155 0.00000 0.00070
Rb10 -0.00042 0.00001 -0.00026
Rb11 0.00619 0.00568 -0.00151
Rb12 -0.00155 0.00000 -0.00070

strain zz +1%
b1 7×5×1 -0.87782876 174.87782876 174.00000000
b2 7×5×1 -0.52698916 233.52149748 232.99450832
b3 7×5×1 -0.38065073 282.38065073 282.00000000
stress 0.2577 0.1342 0.5376 0.0000 0.0032 0.0000
Cu1 0.01214 0.00470 0.03323
Cu2 -0.00385 0.00503 0.00870
Cu3 0.00366 -0.02855 0.01626
Cu4 -0.01214 0.00470 -0.03323
Cu5 0.00385 0.00503 -0.00870
Cu6 0.00270 0.00799 0.02973
Cu7 -0.00366 -0.02855 -0.01626
Cu8 -0.00270 0.00800 -0.02973
Se1 -0.00336 0.04898 0.15232
Se2 0.00336 0.04898 -0.15232
Se3 0.01421 -0.04306 0.16090
Se4 -0.01421 -0.04306 -0.16090
Br1 -0.00076 0.00002 -0.00040
Br2 -0.00028 0.00000 -0.00036
Br3 -0.01029 0.00054 0.06918
Br4 0.00076 0.00002 0.00040
Br5 -0.00022 0.00000 -0.00030
Br6 0.01029 0.00054 -0.06918
Br7 0.00049 0.00001 0.00042
Br8 0.00022 0.00000 0.00030
Br9 -0.00171 -0.00041 -0.00001
Br10 -0.00049 0.00001 -0.00042
Br11 0.00028 0.00000 0.00036
Br12 0.00171 -0.00041 0.00001
Rb1 -0.00034 0.00001 -0.00041
Rb2 -0.00050 0.00001 -0.00060
Rb3 0.00145 -0.00016 -0.00018
Rb4 -0.00025 0.00001 -0.00034
Rb5 -0.00145 -0.00016 0.00018
Rb6 -0.00149 0.00492 -0.00142
Rb7 0.00050 0.00001 0.00060
Rb8 0.00034 0.00001 0.00041
Rb9 -0.00095 0.00000 -0.00102
Rb10 0.00025 0.00001 0.00034
Rb11 0.00149 0.00492 0.00142
Rb12 0.00095 0.00000 0.00102

strain zz -1%
b1 7×5×1 -0.87782876 174.87782876 174.00000000
b2 7×5×1 -0.52838602 233.52149748 232.99311146
b3 7×5×1 -0.38065073 282.38065073 282.00000000
stress -0.2705 -0.1336 -0.5737 0.0000 -0.0033 0.0000
Cu1 -0.01345 -0.00399 -0.02478
Cu2 0.00403 -0.00487 -0.00636
Cu3 -0.00167 0.02663 -0.02164
Cu4 0.01345 -0.00399 0.02478
Cu5 -0.00403 -0.00487 0.00636
Cu6 -0.00519 -0.00706 -0.03629
Cu7 0.00167 0.02663 0.02165
Cu8 0.00519 -0.00706 0.03629
Se1 -0.00107 -0.04354 -0.16155
Se2 0.00107 -0.04354 0.16155
Se3 -0.01162 0.03852 -0.17166
Se4 0.01162 0.03852 0.17166
Br1 0.00081 -0.00001 0.00035
Br2 0.00032 0.00001 0.00033
Br3 0.01176 -0.00073 -0.08013
Br4 -0.00081 -0.00001 -0.00035
Br5 0.00025 0.00001 0.00028
Br6 -0.01176 -0.00073 0.08013
Br7 -0.00056 0.00001 -0.00039
Br8 -0.00025 0.00001 -0.00028
Br9 0.00182 0.00055 -0.00008
Br10 0.00056 0.00001 0.00039
Br11 -0.00032 0.00001 -0.00033
Br12 -0.00182 0.00055 0.00008
Rb1 0.00035 0.00001 0.00038
Rb2 0.00055 0.00001 0.00057
Rb3 -0.00159 0.00009 0.00057
Rb4 0.00026 0.00001 0.00032
Rb5 0.00159 0.00009 -0.00057
Rb6 0.00166 -0.00558 0.00144
Rb7 -0.00055 0.00001 -0.00057
Rb8 -0.00035 0.00001 -0.00038
Rb9 0.00103 -0.00001 0.00096
Rb10 -0.00026 0.00001 -0.00032
Rb11 -0.00166 -0.00558 -0.00144
Rb12 -0.00103 -0.00001 -0.00096

strain yz +2%
b1 7×5×1 -0.88569906 174.87782875 173.99212968
b2 7×5×1 -0.52767839 233.52149743 232.99381904
b3 7×5×1 -0.38054215 282.38065074 282.00010859
stress 0.0029 -0.0012 0.0000 0.1911 0.0003 -0.0053
Cu1 -0.02197 0.07920 0.00267
Cu2 -0.04834 0.04153 0.01307
Cu3 0.03592 -0.00789 -0.02610
Cu4 -0.02053 -0.08033 0.00771
Cu5 -0.04990 -0.04384 0.00667
Cu6 0.02220 -0.00818 0.00187
Cu7 0.03804 0.00747 -0.02970
Cu8 0.01993 0.00929 -0.00324
Se1 0.00990 0.00355 0.06239
Se2 0.00754 -0.00055 0.05787
Se3 0.00584 0.05043 -0.05694
Se4 0.00415 -0.05028 -0.05841
Br1 -0.00012 -0.00083 -0.00041
Br2 -0.00002 -0.00041 -0.00029
Br3 -0.01480 0.02790 0.00179
Br4 0.00006 0.00084 -0.00035
Br5 -0.00001 -0.00034 -0.00028
Br6 -0.01469 -0.02776 0.00443
Br7 0.00004 0.00055 -0.00024
Br8 0.00001 0.00035 -0.00027
Br9 0.00015 0.00115 -0.00075
Br10 -0.00004 -0.00053 -0.00027
Br11 0.00002 0.00042 -0.00027
Br12 0.00044 -0.00106 -0.00053
Rb1 -0.00002 -0.00044 0.00027
Rb2 -0.00002 -0.00061 0.00028
Rb3 -0.00007 0.00245 -0.00004
Rb4 -0.00002 -0.00036 0.00028
Rb5 -0.00018 -0.00253 0.00028
Rb6 0.01313 -0.00128 0.01039
Rb7 0.00002 0.00062 0.00029
Rb8 0.00002 0.00045 0.00028
Rb9 -0.00005 -0.00091 0.00016
Rb10 0.00002 0.00038 0.00028
Rb11 0.01332 0.00075 0.00696
Rb12 0.00004 0.00090 0.00016

strain yz -2%
b1 7×5×1 -0.86995841 174.87782875 174.00787033
b2 7×5×1 -0.52767812 233.52149748 232.99381936
b3 7×5×1 -0.38075934 282.38065074 281.99989140
stress 0.0029 -0.0012 0.0000 -0.1911 0.0003 0.0053
Cu1 0.02053 -0.08033 -0.00772
Cu2 0.04990 -0.04383 -0.00667
Cu3 -0.03804 0.00747 0.02970
Cu4 0.02196 0.07920 -0.00267
Cu5 0.04834 0.04154 -0.01307
Cu6 -0.01993 0.00929 0.00325
Cu7 -0.03592 -0.00789 0.02610
Cu8 -0.02221 -0.00818 -0.00188
Se1 -0.00754 -0.00055 -0.05786
Se2 -0.00989 0.00354 -0.06240
Se3 -0.00415 -0.05027 0.05841
Se4 -0.00583 0.05043 0.05694
Br1 -0.00006 0.00084 0.00035
Br2 -0.00002 0.00042 0.00027
Br3 0.01469 -0.02776 -0.00442
Br4 0.00012 -0.00083 0.00041
Br5 -0.00001 0.00035 0.00027
Br6 0.01479 0.02790 -0.00179
Br7 0.00004 -0.00053 0.00027
Br8 0.00001 -0.00034 0.00028
Br9 -0.00044 -0.00106 0.00053
Br10 -0.00004 0.00055 0.00024
Br11 0.00002 -0.00041 0.00029
Br12 -0.00015 0.00115 0.00075
Rb1 -0.00002 0.00045 -0.00028
Rb2 -0.00002 0.00062 -0.00029
Rb3 0.00018 -0.00253 -0.00028
Rb4 -0.00002 0.00038 -0.00028
Rb5 0.00007 0.00245 0.00004
Rb6 -0.01332 0.00074 -0.00696
Rb7 0.00002 -0.00061 -0.00028
Rb8 0.00002 -0.00044 -0.00027
Rb9 -0.00004 0.00090 -0.00016
Rb10 0.00002 -0.00036 -0.00028
Rb11 -0.01313 -0.00128 -0.01039
Rb12 0.00005 -0.00091 -0.00016

strain xz +2%
b1 7×5×1 -0.87782876 174.87782876 174.00000000
b2 7×5×1 -0.53464901 233.52149746 232.98684845
b3 7×5×1 -0.38065073 282.38065073 282.00000000
stress -0.0220 -0.0034 -0.0202 0.0000 0.4562 0.0000
Cu1 0.05684 -0.02151 0.02054
Cu2 0.06248 -0.06471 -0.01447
Cu3 -0.00966 0.03481 0.01147
Cu4 -0.05684 -0.02151 -0.02054
Cu5 -0.06248 -0.06471 0.01447
Cu6 0.00089 0.01517 -0.00189
Cu7 0.00966 0.03481 -0.01146
Cu8 -0.00089 0.01517 0.00189
Se1 0.11678 0.01846 -0.01503
Se2 -0.11678 0.01846 0.01503
Se3 0.10556 0.01747 0.02726
Se4 -0.10556 0.01747 -0.02726
Br1 -0.00061 0.00001 -0.00165
Br2 -0.00012 0.00000 -0.00059
Br3 -0.03304 -0.01466 -0.01909
Br4 0.00061 0.00001 0.00165
Br5 -0.00010 0.00001 -0.00045
Br6 0.03304 -0.01466 0.01909
Br7 0.00013 0.00001 0.00103
Br8 0.00010 0.00001 0.00045
Br9 -0.00082 -0.00040 -0.00397
Br10 -0.00013 0.00001 -0.00103
Br11 0.00012 0.00000 0.00059
Br12 0.00082 -0.00040 0.00397
Rb1 -0.00018 0.00001 -0.00070
Rb2 -0.00023 0.00001 -0.00103
Rb3 0.00824 -0.00042 0.00273
Rb4 -0.00014 0.00001 -0.00050
Rb5 -0.00824 -0.00042 -0.00273
Rb6 0.02311 0.01577 -0.00555
Rb7 0.00023 0.00001 0.00103
Rb8 0.00018 0.00001 0.00070
Rb9 -0.00053 0.00002 -0.00194
Rb10 0.00014 0.00001 0.00050
Rb11 -0.02311 0.01577 0.00555
Rb12 0.00053 0.00002 0.00194

strain xz -2%
b1 7×5×1 -0.87782876 174.87782876 174.00000000
b2 7×5×1 -0.52071313 233.52149742 233.00078430
b3 7×5×1 -0.38065073 282.38065073 282.00000000
stress -0.0143 0.0037 -0.0333 0.0000 -0.4568 0.0000
Cu1 -0.05624 0.02199 -0.01633
Cu2 -0.06081 0.06447 0.01560
Cu3 0.00558 -0.03262 -0.00923
Cu4 0.05624 0.02199 0.01633
Cu5 0.06081 0.06447 -0.01560
Cu6 0.00441 -0.01876 0.00372
Cu7 -0.00558 -0.03262 0.00923
Cu8 -0.00441 -0.01876 -0.00372
Se1 -0.11378 -0.01862 -0.00183
Se2 0.11378 -0.01862 0.00183
Se3 -0.11203 -0.01741 -0.04194
Se4 0.11203 -0.01741 0.04194
Br1 0.00080 0.00001 0.00171
Br2 0.00022 0.00001 0.00060
Br3 0.03375 0.01469 0.02438
Br4 -0.00080 0.00001 -0.00171
Br5 0.00018 0.00001 0.00046
Br6 -0.03375 0.01469 -0.02438
Br7 -0.00029 0.00001 -0.00105
Br8 -0.00018 0.00001 -0.00046
Br9 0.00118 0.00052 0.00401
Br10 0.00029 0.00001 0.00105
Br11 -0.00022 0.00001 -0.00060
Br12 -0.00118 0.00052 -0.00401
Rb1 0.00026 0.00001 0.00069
Rb2 0.00038 0.00001 0.00105
Rb3 -0.00864 0.00031 -0.00338
Rb4 0.00020 0.00001 0.00051
Rb5 0.00864 0.00031 0.00338
Rb6 -0.02345 -0.01455 0.00139
Rb7 -0.00038 0.00001 -0.00105
Rb8 -0.00026 0.00001 -0.00069
Rb9 0.00078 -0.00002 0.00193
Rb10 -0.00020 0.00001 -0.00051
Rb11 0.02346 -0.01455 -0.00139
Rb12 -0.00078 -0.00002 -0.00193

strain xy +2%
b1 7×5×1 -0.87444761 174.87782875 174.00338114
b2 7×5×1 -0.52765707 233.52149747 232.99384040
b3 7×5×1 -0.38048979 282.38065074 282.00016096
stress 0.0038 -0.0080 0.0002 -0.0053 0.0001 0.2089
Cu1 -0.00138 0.00787 -0.00050
Cu2 -0.01143 0.01010 -0.02309
Cu3 -0.07141 0.01732 0.05117
Cu4 -0.00165 -0.00804 -0.00334
Cu5 -0.01009 -0.00880 -0.02203
Cu6 0.06322 -0.01655 0.03386
Cu7 -0.07194 -0.02113 0.05011
Cu8 0.06368 0.01880 0.03315
Se1 0.12221 -0.00504 -0.01905
Se2 0.12173 -0.00728 -0.02097
Se3 -0.10219 0.00393 -0.02408
Se4 -0.10092 0.00861 -0.02334
Br1 0.00001 -0.00191 -0.00067
Br2 0.00001 -0.00071 -0.00045
Br3 0.00572 0.00520 -0.02838
Br4 0.00002 0.00194 -0.00055
Br5 0.00001 -0.00052 -0.00043
Br6 0.00580 -0.00528 -0.02743
Br7 -0.00001 0.00110 -0.00033
Br8 -0.00001 0.00053 -0.00039
Br9 -0.00083 -0.00311 0.00022
Br10 0.00001 -0.00109 -0.00041
Br11 -0.00001 0.00071 -0.00039
Br12 -0.00084 0.00319 0.00050
Rb1 0.00001 -0.00078 0.00038
Rb2 0.00003 -0.00125 0.00040
Rb3 0.00019 0.00364 0.00020
Rb4 0.00001 -0.00058 0.00039
Rb5 0.00038 -0.00374 0.00000
Rb6 -0.00529 0.01068 0.01125
Rb7 -0.00003 0.00126 0.00046
Rb8 -0.00001 0.00080 0.00043
Rb9 0.00005 -0.00211 0.00023
Rb10 -0.00001 0.00060 0.00043
Rb11 -0.00499 -0.01039 0.01232
Rb12 -0.00005 0.00211 0.00032

strain xy -2%
b1 7×5×1 -0.88120985 174.87782875 173.99661890
b2 7×5×1 -0.52765748 233.52149748 232.99384001
b3 7×5×1 -0.38081161 282.38065074 281.99983913
stress 0.0038 -0.0080 0.0002 0.0053 0.0001 -0.2088
Cu1 0.00166 -0.00804 0.00334
Cu2 0.01009 -0.00880 0.02203
Cu3 0.07194 -0.02112 -0.05011
Cu4 0.00138 0.00787 0.00050
Cu5 0.01143 0.01010 0.02309
Cu6 -0.06368 0.01880 -0.03315
Cu7 0.07141 0.01733 -0.05117
Cu8 -0.06322 -0.01655 -0.03386
Se1 -0.12173 -0.00727 0.02096
Se2 -0.12221 -0.00504 0.01905
Se3 0.10092 0.00861 0.02333
Se4 0.10219 0.00393 0.02409
Br1 -0.00002 0.00194 0.00055
Br2 0.00001 0.00071 0.00039
Br3 -0.00580 -0.00528 0.02743
Br4 -0.00001 -0.00191 0.00067
Br5 0.00001 0.00053 0.00039
Br6 -0.00573 0.00520 0.02838
Br7 -0.00001 -0.00109 0.00041
Br8 -0.00001 -0.00052 0.00043
Br9 0.00084 0.00319 -0.00050
Br10 0.00001 0.00110 0.00033
Br11 -0.00001 -0.00071 0.00045
Br12 0.00083 -0.00311 -0.00022
Rb1 0.00001 0.00080 -0.00044
Rb2 0.00003 0.00126 -0.00046
Rb3 -0.00038 -0.00374 0.00000
Rb4 0.00001 0.00060 -0.00043
Rb5 -0.00019 0.00364 -0.00020
Rb6 0.00499 -0.01039 -0.01232
Rb7 -0.00003 -0.00125 -0.00040
Rb8 -0.00001 -0.00078 -0.00038
Rb9 0.00005 0.00211 -0.00032
Rb10 -0.00001 -0.00058 -0.00039
Rb11 0.00529 0.01068 -0.01124
Rb12 -0.00005 -0.00211 -0.00023
```

A change of one cycle is a polarisation of one electron's charge times that vector over the volume. For the strain xz the phases change by 0.00000, -0.01394, 0.00000 over 4%. Multiplying by the unstrained vectors, dividing by 1180.72 Å³ and by the strain, and taking 1 e/Å² as 16.022 C/m² gives 0.000, -0.032, 0.000 C/m² along x, y and z. Here and below a 3×6 matrix has the polarisation along x, y and z as rows and the strains xx, yy, zz, yz, xz and xy as columns. With the atoms held, and averaged over the symmetry, the piezoelectric tensor e in C/m² is:

```
 0.000   0.000   0.000  -0.025   0.000   0.011
 0.013  -0.013   0.006   0.000  -0.032   0.000
 0.000   0.000   0.000   0.003   0.000   0.004
```

Real atoms don't stay put. The strain's forces on them, Λ, shift them by Φ⁻¹Λ, where Φ is the force constants, and the Born charges turn those shifts into a polarisation. The shifts, in Å for a strain of 1, are the following for one atom of each site, along x, y and z:

| Site | xx | yy | zz | yz | xz | xy |
| --- | --- | --- | --- | --- | --- | --- |
| Cu1 | 0.59 -0.49 0.40 | 0.53 -0.83 0.87 | 0.49 -0.15 1.75 | -0.34 1.95 -0.04 | 2.02 -0.87 0.01 | 0.36 0.02 -0.15 |
| Cu2 | -0.40 -1.51 2.01 | -0.23 -1.83 -1.69 | -0.23 -0.88 -0.33 | -0.37 -1.03 -0.06 | -0.62 -1.95 0.10 | 0.27 -0.03 -0.45 |
| Cu3 | -1.08 -2.88 -1.01 | 1.29 -2.13 -0.46 | -0.47 -1.68 -0.83 | -0.09 0.15 -0.04 | 0.33 -3.34 -2.19 | 0.05 0.07 -0.05 |
| Cu6 | 1.00 -1.12 0.89 | -1.13 -3.28 1.75 | 0.67 -1.33 1.14 | -0.09 0.35 -0.11 | 0.63 -3.23 2.12 | 0.59 -0.15 -0.06 |
| Se1 | -0.77 -0.58 -0.48 | 0.85 0.12 -1.40 | -0.11 -0.61 0.51 | -0.23 1.38 0.01 | 2.03 -1.53 -2.80 | 1.20 0.12 -0.14 |
| Se3 | 1.44 -1.33 1.61 | -0.39 -3.16 1.34 | 0.74 -0.43 2.87 | -0.21 1.70 -0.12 | 1.92 -1.32 2.74 | -0.37 -0.06 -0.05 |
| Br1 | 0.33 0.64 0.18 | 0.04 0.91 -0.75 | 0.89 0.40 -1.67 | -0.13 -1.99 -0.02 | 3.00 0.98 0.59 | -0.02 0.01 -0.07 |
| Br2 | 0.00 0.64 0.05 | -0.09 0.91 -0.41 | 0.29 0.40 -0.81 | 0.03 -0.86 -0.02 | 1.31 0.98 0.20 | -0.14 0.00 0.03 |
| Br3 | -0.63 0.76 -0.60 | 0.40 1.27 0.76 | -1.77 0.51 2.91 | -0.55 2.88 0.03 | -4.33 0.80 -1.10 | 0.30 0.02 -0.33 |
| Br5 | -0.58 0.64 -0.14 | -0.69 0.91 -0.06 | -0.33 0.40 -0.07 | 0.11 0.28 -0.01 | -0.71 0.98 -0.24 | -0.20 -0.01 0.08 |
| Br7 | 1.43 0.64 0.39 | 1.73 0.91 -0.24 | 1.03 0.40 -0.57 | 0.21 -1.41 0.00 | 2.99 0.98 0.74 | -0.27 0.04 0.15 |
| Br9 | -2.52 0.64 -0.79 | -3.44 0.92 0.43 | -1.69 0.40 1.07 | 0.53 2.49 0.06 | -5.89 0.98 -1.38 | -0.46 -0.11 0.26 |
| Rb1 | -0.95 0.64 -0.25 | -1.11 0.91 0.11 | -0.67 0.40 0.27 | 0.15 0.85 0.02 | -1.80 0.98 -0.48 | -0.22 -0.02 0.16 |
| Rb2 | 0.21 0.64 0.12 | 0.08 0.91 -0.58 | 0.59 0.40 -1.22 | -0.03 -1.43 0.00 | 2.23 0.98 0.39 | -0.10 0.00 0.04 |
| Rb3 | -0.50 0.64 -0.18 | 0.03 0.89 0.90 | -1.26 0.40 2.15 | -0.29 2.48 0.00 | -3.67 0.99 -0.75 | 0.10 0.00 -0.12 |
| Rb4 | -0.24 0.64 -0.03 | -0.31 0.91 -0.22 | -0.01 0.40 -0.42 | 0.07 -0.29 0.01 | 0.34 0.98 -0.01 | -0.17 0.00 0.10 |
| Rb6 | 3.14 0.73 1.35 | 4.73 0.79 -0.09 | 1.85 0.60 -1.29 | 0.93 -2.44 0.26 | 8.00 1.61 2.03 | -0.58 0.20 0.38 |
| Rb9 | -1.94 0.64 -0.59 | -2.42 0.91 0.35 | -1.38 0.40 0.84 | 0.32 1.96 0.05 | -4.29 0.98 -1.05 | -0.33 -0.07 0.24 |

They add this to e, in C/m²:

```
 0.000   0.000   0.000   0.041   0.000  -0.022
-0.012  -0.013  -0.014   0.000   0.027   0.000
 0.000   0.000   0.000   0.008   0.000   0.021
```

So the whole tensor is:

```
 0.000   0.000   0.000   0.016   0.000  -0.011
 0.001  -0.026  -0.007   0.000  -0.006   0.000
 0.000   0.000   0.000   0.010   0.000   0.025
```

Its largest entry has a size of 0.03 ± 0.01 C/m². None of the tests changes it in these digits.

The same shifts lower the elastic constants by ΛᵀΦ⁻¹Λ/V, from a mean of 50.7 GPa for C₁₁, C₂₂ and C₃₃ with the atoms held to 33.0. At zero field, in GPa, they are:

```
27.1   7.8  17.9   0.0  -2.5   0.0
 7.8  40.9   5.7   0.0  -2.7   0.0
17.9   5.7  31.0   0.0  -2.5   0.0
 0.0   0.0   0.0   5.0   0.0   0.0
-2.5  -2.7  -2.5   0.0  11.1   0.0
 0.0   0.0   0.0   0.0   0.0   7.0
```

The response to a stress is d = e C⁻¹, in pC/N:

```
 0.00   0.00   0.00   3.18   0.00  -1.58
 0.47  -0.71  -0.43   0.00  -0.67   0.00
 0.00   0.00   0.00   2.05   0.00   3.50
```

Over all directions, the largest longitudinal coefficient, the charge on two faces for a force across them, is 1.3 ± 0.1 pC/N, along (0.62, -0.67, -0.41). Worked out again, it changes by 0.02 with every frequency raised by 0.29%, as the tests moved the first frozen mode, with its noise added in quadrature. The strained cells' mesh, cutoff and step weren't tested, and aren't in these error bars. In Kelvin's form, which doubles the shear constants, the lowest eigenvalue of the elastic constants is 10.0 GPa.

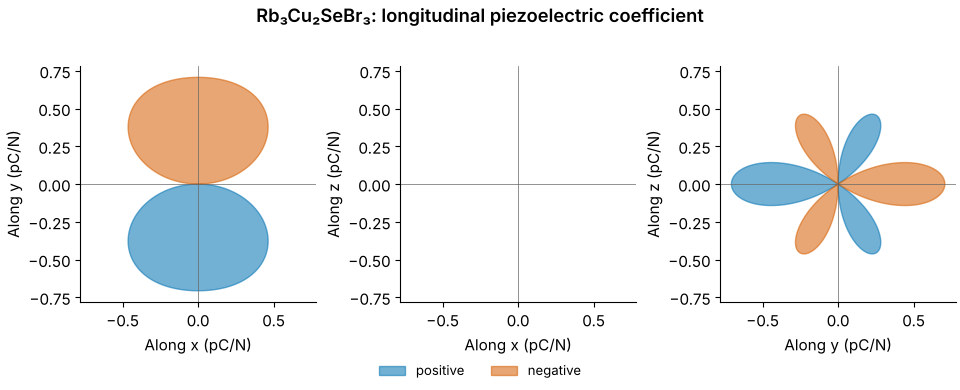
The longitudinal piezoelectric coefficient of polymorph S1 of Rb3Cu2SeBr3 in the three Cartesian planes. The distance from the centre is its size along that direction, and the colour its sign. A plane that looks empty has almost none.

## Polarisation

The point group 2 is polar. A polarisation has a meaning only against a non-polar reference, and the nearest centrosymmetric arrangement that was found in this cell needs an atom to move by 1.25 Å, so none is given.

## Second harmonics

Third-order perturbation theory in r²SCAN gives the electrons' static second-order susceptibility, half of which is the second-harmonic tensor. In pm/V, with the harmonic's polarisation as rows and the pump's pairs xx, yy, zz, yz, xz and xy as columns, it returned the susceptibility:

```
 0.0004  -0.0001   0.0000   2.1082  -0.0001  -7.0995
-7.0995  -9.5546  -0.0484   0.0000   2.1082  -0.0001
-0.0001   0.0000   0.0000  -0.0484   0.0000   2.1082
```

Halved and averaged over the symmetry, that is:

```
 0.000   0.000   0.000   1.054   0.000  -3.550
-3.550  -4.777  -0.024   0.000   1.054   0.000
 0.000   0.000   0.000  -0.024   0.000   1.054
```

The largest static second-harmonic coefficient is d₂₂ = -4.7773 ± 0.0001 pm/V, and the root mean square for a powder is 3.51. That error bar is the program's own estimate, and leaves out the cutoff and the relaxation's tolerance, which can matter more. These are the limits at long wavelength. The indices' dispersion, which decides whether the phases can be matched, isn't included.

The error bars are numerical, and rounded up. They leave out the functional's own error, which is usually the larger, and all effects of temperature.

These are this log's own runs. The modes and the unstrained crystal's tensors are from those of the earlier logs, whose wall times name their builds.

```
Our DFT code, r²SCAN+rVV10, the stress and forces of a strained cell: 36 atoms (P2_1 at rest), 7×5×1 k-points, 500 eV, 18 s (median of 12 runs) on one NVIDIA H100 GPU
```

## Limits

All values are at 0 K, for a single domain.
